# The vibrations of Ga3CoCl6

The nominal charges in Ga3CoCl6 are Ga +1, Co +3 and Cl -1. These are the harmonic vibrations of its low states, in a learned interatomic potential.

## S1, at 0.0 meV/atom

Harmonic phonons, in a supercell of 40 atoms: the mean frequency is 5.73 THz and the highest 11.25 THz.
At Γ, in THz: 0.00 0.00 0.00 2.44 2.90 2.90 3.20 3.65 3.65 4.06 4.06 4.18 4.46 4.46 4.93 6.18 6.18 6.36 6.70 6.70 6.87 8.15 8.43 8.43 8.81 8.81 9.65 9.65 9.67 10.32
At the few wave vectors tested for instability, no mode lies below 0.3i THz.
The zero-point energy is 35.5 meV/atom. The vibrational free energy is -14.5 meV/atom at 300 K and -307.9 at 900 K, with entropies of 3.81 and 7.00 k per atom.

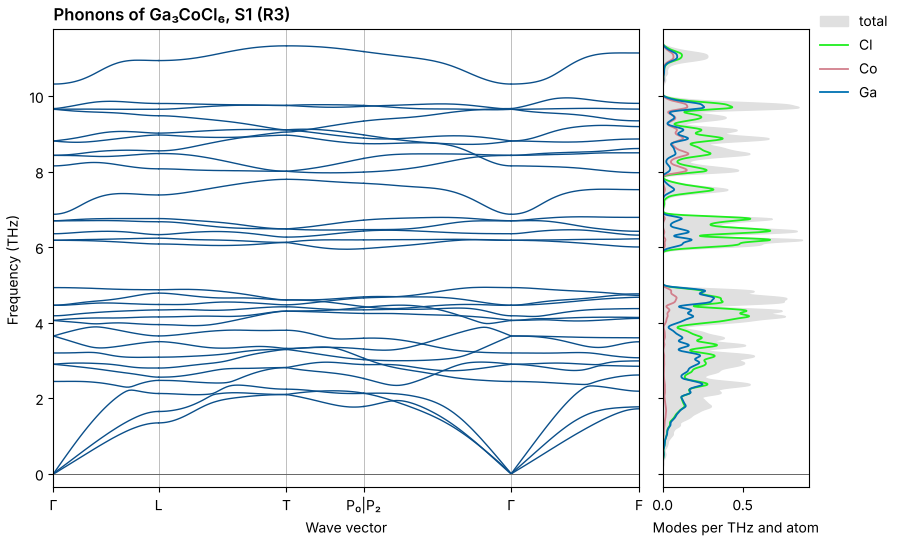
The phonon dispersion of S1, the lowest state, and its density of states by element, from finite displacements in a supercell of 640 atoms in the learned potential, with no splitting of longitudinal and transverse optical modes at Γ. No branch is imaginary. The top tenth of the frequency range, which ends near 11.3 THz, is 42% Cl, 33% Ga and 25% Co by kinetic energy, and the lowest 15% of the modes are 48% Cl and 47% Ga.

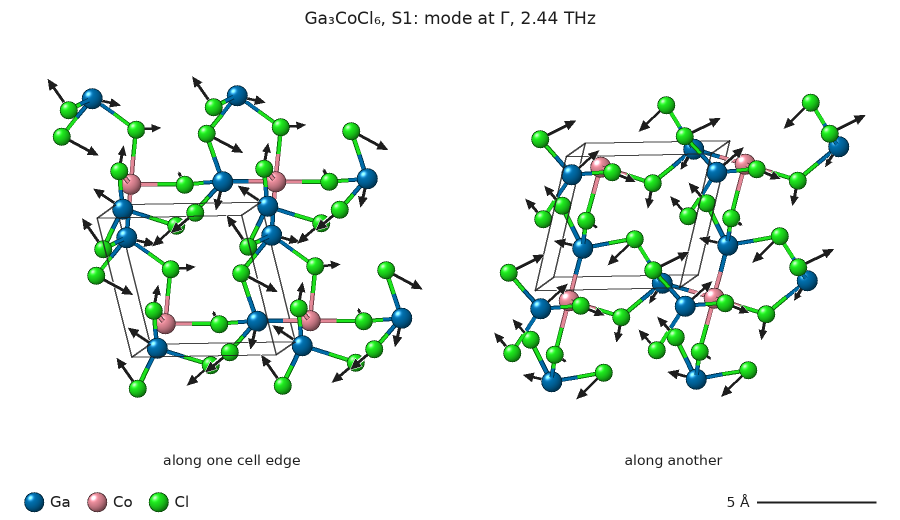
The lowest optical mode at Γ, in S1: 2.44 THz (81 cm⁻¹). By kinetic energy it is 52% Cl and 48% Ga. The arrows give the atoms' displacements, much enlarged and seen along two edges of the cell. Those under 15% of the largest are left out.

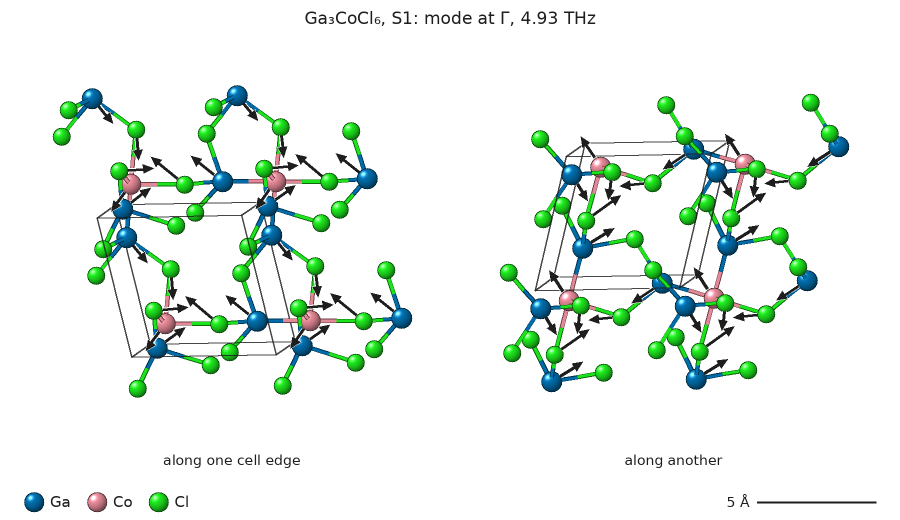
The mode at Γ in which Ga carries most of the motion, in S1: 4.93 THz (164 cm⁻¹). By kinetic energy it is 55% Ga, 33% Cl and 12% Co. The arrows give the atoms' displacements, much enlarged and seen along two edges of the cell. Those under 15% of the largest are left out.

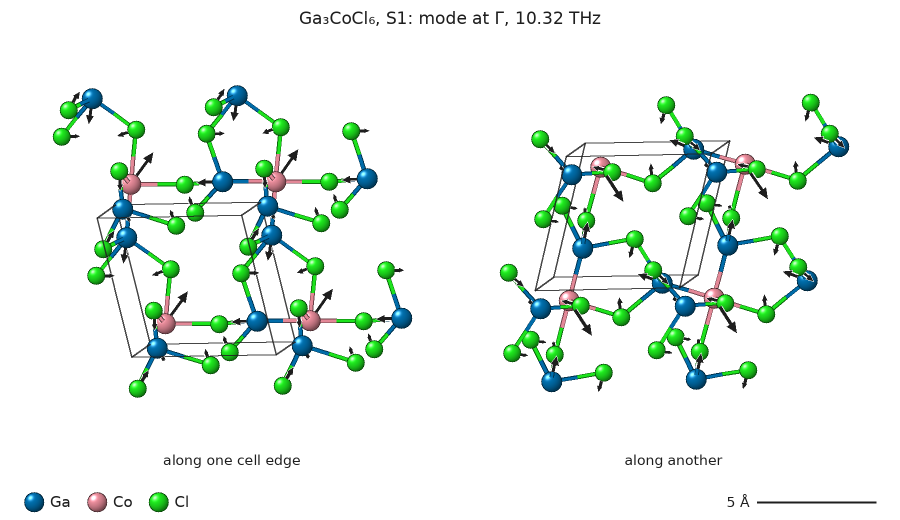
The highest mode at Γ, in S1: 10.32 THz (344 cm⁻¹). By kinetic energy it is 46% Co, 34% Ga and 20% Cl. The arrows give the atoms' displacements, much enlarged and seen along two edges of the cell. Those under 15% of the largest are left out.

## S2, at +1.8 meV/atom

Harmonic phonons, in a supercell of 80 atoms: the mean frequency is 5.30 THz and the highest 13.50 THz.
This small supercell only interpolates most wave vectors, so imaginary modes in it are weak evidence of instability. They came out at q = (0.5, 0, 0), 0.66i THz (its cell is too large to follow); q = (0.5, 0.5, 0), 0.47i THz (its cell is too large to follow).
On the mesh, 0.1% of the modes came out below 0.3i THz. Imaginary modes count as real in what follows.
The zero-point energy is 32.9 meV/atom. The vibrational free energy is -27.0 meV/atom at 300 K and -344.9 at 900 K, with entropies of 4.28 and 7.47 k per atom.

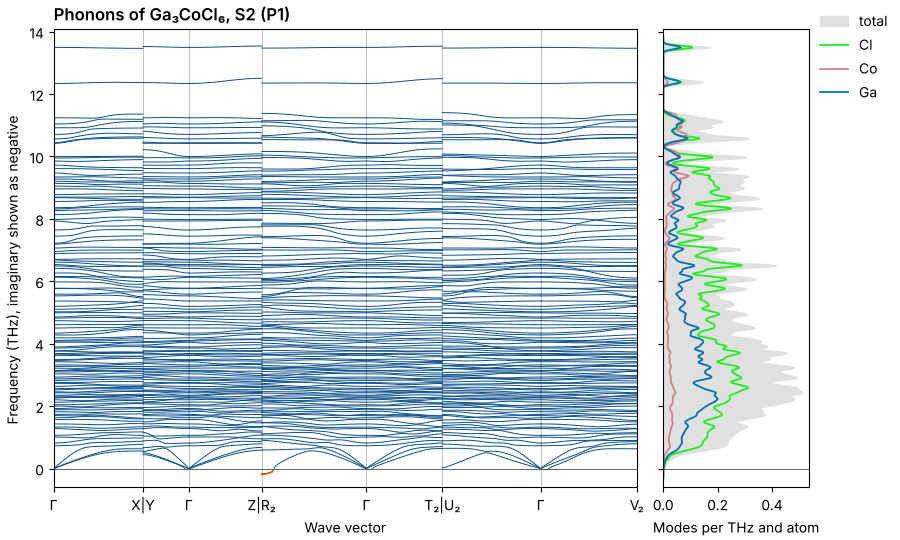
The phonon dispersion of S2, at +1.8 meV/atom, and its density of states by element, from finite displacements in a supercell of 640 atoms in the learned potential, with no splitting of longitudinal and transverse optical modes at Γ. The softest mode is 0.18i THz, too little to call it unstable. The top tenth of the frequency range, which ends near 13.5 THz, is 54% Cl and 40% Ga by kinetic energy, and the lowest 15% of the modes are 58% Cl and 32% Ga.

## S6, at +3.7 meV/atom

Harmonic phonons, in a supercell of 80 atoms: the mean frequency is 5.27 THz and the highest 12.28 THz.
This small supercell only interpolates most wave vectors, so imaginary modes in it are weak evidence of instability. They came out at q = (0.5, 0, 0.5), 0.64i THz (its cell is too large to follow); q = (0.5, 0, 0), 0.62i THz (its cell is too large to follow).
On the mesh, 0.2% of the modes came out below 0.3i THz. Imaginary modes count as real in what follows.
The zero-point energy is 32.7 meV/atom. The vibrational free energy is -27.2 meV/atom at 300 K and -345.3 at 900 K, with entropies of 4.28 and 7.48 k per atom.

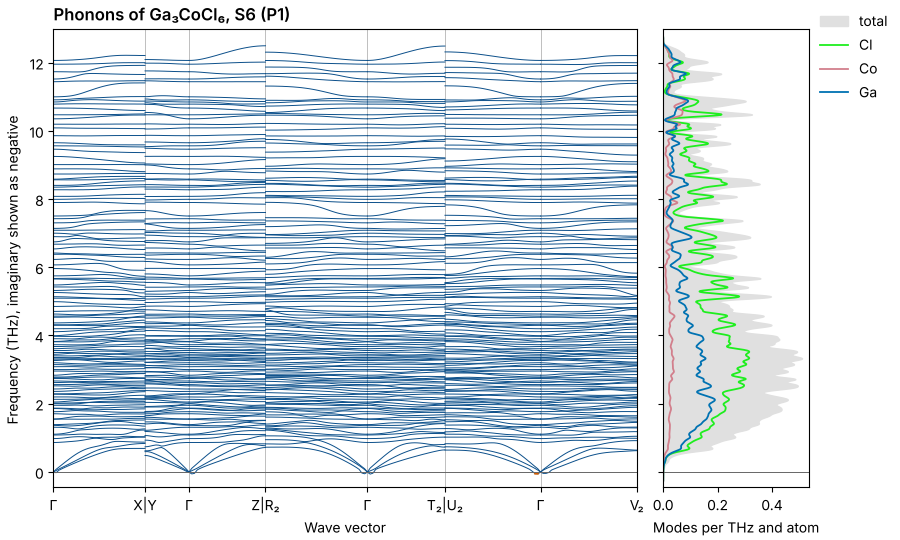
The phonon dispersion of S6, at +3.7 meV/atom, and its density of states by element, from finite displacements in a supercell of 640 atoms in the learned potential, with no splitting of longitudinal and transverse optical modes at Γ. No branch is imaginary by more than 0.1i THz. The search's smaller supercell had given 0.64i THz at q = (0.5, 0, 0.5), which this one doesn't bear out. The top tenth of the frequency range, which ends near 12.5 THz, is 39% Cl, 38% Ga and 23% Co by kinetic energy, and the lowest 15% of the modes are 53% Cl and 40% Ga.
